# Phonon polaritons: Tl2GaRhF6, polymorph S1

The nominal charges in Tl2GaRhF6 are Tl +1, Ga +1, Rh +3 and F -1.

The modes are from r²SCAN+rVV10, and the response to a field from r²SCAN, in our DFT code.

Light and a polar vibration of the same frequency mix into a phonon polariton. Its wave vector is k = 2πν√ε(ν), where ε(ν) is ε∞ plus each mode's S/(ν₀² − ν²). The strengths S follow from the Born charges and the modes, and are printed in the log of the infrared spectrum.

With ε∞ of 5.707, 3.614 and 3.542 along x, y and z, and without damping, these give the following. A dash marks a negative permittivity, at which no wave travels. Only the diagonal is used, which is approximate in a crystal of this low symmetry.

| cm⁻¹ | ε xx | ε yy | ε zz | k/2π along x, y, z's fields (cm⁻¹) |
| --- | --- | --- | --- | --- |
| 10.4 | 16.51 | 13.00 | 14.65 | 42 37 40 |
| 20.4 | 17.68 | 15.32 | 19.27 | 86 80 90 |
| 30.4 | 14.85 | 9.84 | 9.49 | 117 95 94 |
| 40.4 | -263.31 | -1892.56 | -122.94 | – – – |
| 50.4 | 19.97 | 22.39 | 27.21 | 225 238 263 |
| 60.4 | 22.56 | -33.20 | 7.23 | 287 – 162 |
| 70.4 | -438.33 | -70.48 | 14.45 | – – 268 |
| 80.4 | 7.85 | 5.84 | 72.91 | 225 194 687 |
| 90.4 | 37.24 | 13.98 | 21.44 | 552 338 419 |
| 100.4 | 11.67 | 8.58 | -5.63 | 343 294 – |
| 110.4 | -160.82 | -20.55 | -7.90 | – – – |
| 120.4 | -4.55 | 0.19 | -1.34 | – 53 – |
| 130.4 | -5.33 | 4.13 | 3.84 | – 265 255 |
| 140.4 | 77.93 | 298.07 | 46.26 | 1239 2424 955 |
| 150.4 | 4.34 | 4.60 | 5.72 | 313 323 360 |
| 160.4 | 6.19 | 7.07 | 6.89 | 399 427 421 |
| 170.4 | 7.40 | 4.71 | 8.61 | 464 370 500 |
| 180.4 | 9.75 | 6.83 | 7.07 | 563 471 480 |
| 190.4 | 6.10 | 12.23 | 11.25 | 470 666 639 |
| 200.4 | 10.95 | 7.33 | 6.83 | 663 543 524 |
| 210.4 | 10.25 | 14.98 | 36.34 | 673 814 1268 |
| 220.4 | 6.07 | 15.40 | 9.19 | 543 865 668 |
| 230.4 | -4.95 | 1.83 | 10.74 | – 312 755 |
| 240.4 | 5.33 | 14.62 | 20.25 | 555 919 1082 |
| 250.4 | 6.85 | -10.41 | -16.02 | 655 – – |
| 260.4 | 56.60 | 11.04 | 93.98 | 1959 865 2524 |
| 270.4 | 6.75 | 2.28 | -14.61 | 702 409 – |
| 280.4 | 12.25 | -6.56 | -6.73 | 981 – – |
| 290.4 | 15.38 | -1.10 | -1.81 | 1139 – – |
| 300.4 | 23.90 | 2.32 | 1.10 | 1468 458 315 |
| 310.4 | -3.56 | 0.89 | 10.62 | – 292 1012 |
| 320.4 | -3.20 | 2.37 | 0.95 | – 494 312 |
| 330.4 | 0.29 | 3.39 | 2.13 | 179 608 482 |
| 340.4 | 2.05 | 4.46 | 3.15 | 488 719 604 |
| 350.4 | 3.38 | 6.29 | 4.74 | 645 878 763 |
| 360.4 | 13.01 | 40.97 | 48.85 | 1300 2307 2519 |
| 370.4 | 3.18 | -9.11 | 1.34 | 661 – 428 |
| 380.4 | -17.02 | -8.89 | -11.11 | – – – |
| 390.4 | 3.22 | 2.84 | 3.16 | 701 657 694 |
| 400.4 | 3.89 | -10.76 | -2.39 | 790 – – |
| 410.4 | 4.76 | 2.72 | 3.76 | 896 677 796 |
| 420.4 | 5.61 | 4.22 | 5.08 | 995 864 947 |
| 430.4 | 8.94 | 8.05 | 9.17 | 1287 1221 1303 |
| 440.4 | 2.64 | 2.25 | 3.00 | 716 661 763 |
| 450.4 | 4.53 | 5.24 | 6.65 | 959 1031 1161 |
| 460.4 | 5.49 | 9.76 | 13.35 | 1078 1438 1682 |
| 470.4 | 5.34 | -1.87 | -26.35 | 1087 – – |
| 480.4 | 6.60 | -10.90 | -8.02 | 1235 – – |
| 490.4 | 11.39 | 1.09 | -0.29 | 1655 513 – |
| 500.4 | 2.32 | -0.85 | 7.69 | 762 – 1388 |
| 510.4 | 4.92 | 1.71 | 1.11 | 1132 667 538 |
| 520.4 | 4.24 | 0.55 | -2.22 | 1072 388 – |
| 530.4 | 7.19 | 2.47 | -0.21 | 1422 834 – |
| 540.4 | 46.74 | 0.25 | 0.97 | 3695 269 532 |
| 550.4 | -0.22 | 5.39 | 0.99 | – 1278 549 |
| 560.4 | 2.07 | 0.42 | 1.11 | 806 364 592 |
| 570.4 | 2.94 | 1.14 | 1.38 | 979 608 669 |
| 580.4 | 3.41 | 1.48 | 1.57 | 1072 707 728 |
| 590.4 | 3.71 | 1.72 | 1.73 | 1138 773 777 |
| 600.4 | 3.93 | 1.89 | 1.87 | 1190 825 821 |
| 610.4 | 4.10 | 2.03 | 1.98 | 1235 870 860 |
| 620.4 | 4.23 | 2.14 | 2.08 | 1276 909 895 |
| 630.4 | 4.34 | 2.24 | 2.17 | 1313 944 929 |
| 640.4 | 4.43 | 2.33 | 2.25 | 1348 977 960 |
| 650.4 | 4.51 | 2.40 | 2.32 | 1382 1008 990 |
| 660.4 | 4.58 | 2.47 | 2.38 | 1414 1038 1019 |
| 670.4 | 4.64 | 2.53 | 2.44 | 1445 1066 1047 |
| 680.4 | 4.70 | 2.58 | 2.49 | 1475 1094 1074 |
| 690.4 | 4.75 | 2.63 | 2.54 | 1505 1120 1100 |
| 700.4 | 4.79 | 2.68 | 2.58 | 1534 1146 1126 |

Where some of the whole tensor's principal values are negative and others positive the crystal is hyperbolic, and guides light on cones. These are the ranges over which the number of negative values stays the same, leaving out those narrower than 3 cm⁻¹:

| From (cm⁻¹) | To (cm⁻¹) | Signs |
| --- | --- | --- |
| 53 | 56 | one principal value negative |
| 70 | 76 | one principal value negative |
| 77 | 82 | one principal value negative |
| 84 | 90 | one principal value negative |
| 93 | 97 | one principal value negative |
| 98 | 105 | one principal value negative |
| 106 | 110 | one principal value negative |
| 113 | 117 | one principal value negative |
| 118 | 123 | one principal value negative |
| 128 | 134 | one principal value negative |
| 141 | 146 | one principal value negative |
| 228 | 233 | one principal value negative |
| 233 | 237 | one principal value negative |
| 251 | 254 | one principal value negative |
| 265 | 268 | two negative |
| 269 | 276 | one principal value negative |
| 276 | 284 | two negative |
| 284 | 292 | two negative |
| 295 | 299 | two negative |
| 305 | 311 | one principal value negative |
| 312 | 333 | one principal value negative |
| 361 | 367 | one principal value negative |
| 368 | 380 | one principal value negative |
| 380 | 386 | one principal value negative |
| 400 | 405 | one principal value negative |
| 434 | 448 | one principal value negative |
| 470 | 477 | one principal value negative |
| 480 | 495 | one principal value negative |
| 495 | 502 | one principal value negative |
| 502 | 507 | two negative |
| 517 | 537 | one principal value negative |
| 538 | 541 | one principal value negative |
| 541 | 544 | two negative |
| 545 | 552 | one principal value negative |
| 552 | 561 | one principal value negative |

A flat face binds a surface polariton near where ε rises through −1, and a small sphere resonates where it rises through −2. Taking each axis as if it were isotropic, and leaving out crossings that lie within 1 cm⁻¹ of a mode with strength along that axis:

| Axis | ε = −1 (cm⁻¹) | ε = −2 (cm⁻¹) |
| --- | --- | --- |
| x | 78, 93, 108, 113, 121, 133, 142, 188, 219, 232, 262, 297, 326, 382, 437, 498, 549 | 78, 93, 108, 113, 121, 132, 188, 219, 231, 262, 297, 323, 382, 436, 498, 548 |
| y | 54, 58, 62, 72, 78, 112, 120, 143, 226, 230, 253, 283, 291, 307, 362, 374, 382, 402, 437, 471, 488, 500, 505, 514, 517, 540, 543, 555 | 54, 62, 72, 78, 112, 120, 143, 226, 229, 253, 282, 289, 307, 362, 373, 381, 402, 437, 470, 486, 499, 504, 514, 540, 542, 554 |
| z | 25, 56, 87, 97, 103, 121, 196, 251, 274, 293, 307, 314, 365, 382, 437, 474, 489, 508, 514, 525 | 25, 55, 87, 96, 102, 120, 195, 251, 274, 290, 306, 313, 365, 381, 436, 474, 487, 507, 514, 521 |

With a break of under 0.5 cm⁻¹ taken as none, the widest band in which ε is under −1 is 304.6–325.6 cm⁻¹ along x, 476.8–487.7 cm⁻¹ along y and 275.8–293.1 cm⁻¹ along z. Such a band can end within 1 cm⁻¹ of a mode, and so at a crossing that the table leaves out.

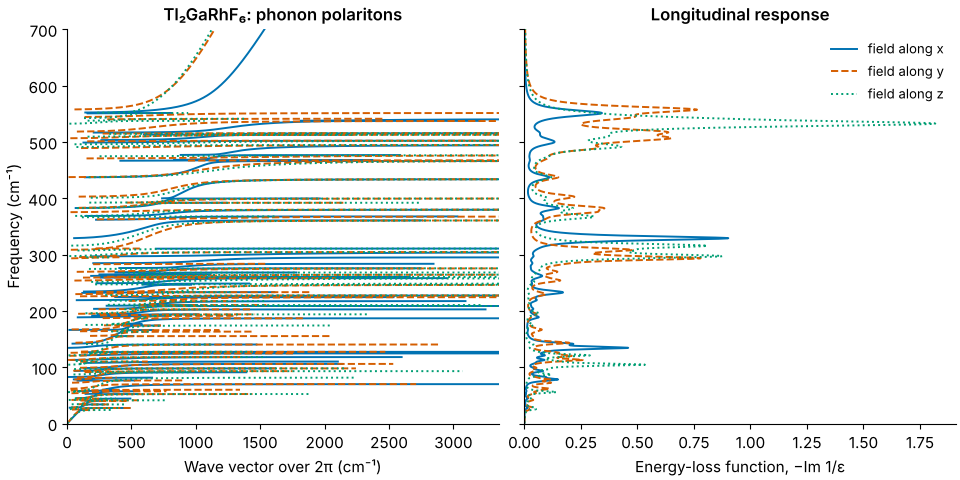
Left: the dispersion of light in polymorph S1 of Tl2GaRhF6, without damping, for a field along each Cartesian axis. No wave travels where a curve is missing. Right: the energy-loss function with the assumed widths, which peaks at the longitudinal frequencies.

The widest ranges over which it is hyperbolic without a break, on a grid with steps of 0.12 cm⁻¹, are 466–509, 305–333 and 258–284 cm⁻¹.
